# Powder patterns and thermal motion: KH2Pb2AuO4, polymorph F3

DFT here is VASP in r²SCAN+rVV10.

The nominal charges in KH2Pb2AuO4 are K +1, H +1, Pb +2, Au +1 and O -2.

The phonons here are calculated in the learned interatomic potential that was used for the structure search.

A powder pattern is how a laboratory would recognise the phase. The lines' places follow from the cell by Bragg's law, λ = 2d sin θ, and their strengths from the structure factor F = Σ f·exp(−2π² g·U·g)·exp(2πi g·r), summed over the atoms. Here g is the reciprocal vector of length 1/d, r an atom's place, U its tensor of mean square displacements, and f its scattering strength. For X-rays f starts at the atomic number and falls with sin θ/λ, and for neutrons it's a fixed length, which doesn't grow with the atomic number. Both come from standard tables for neutral, natural atoms. The wavelength is set to λ = 1.5406 Å (copper Kα₁) throughout.

Polymorph F3's values are those of ordering F3-1 (P2_1, 40 atoms) alone. It stands for 100% of the weight at 300 K, which is its own and that of any other orderings that weren't calculated and are assigned to it. It is periodic, so disorder among the sites isn't included.

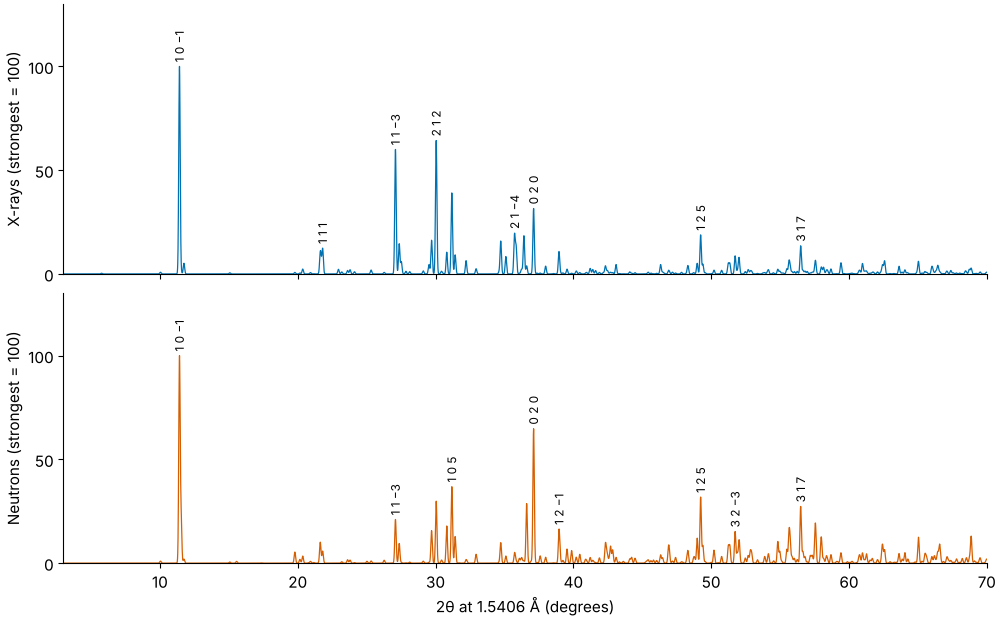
The calculated powder pattern of F3, for X-rays (top) and neutrons (bottom). Lines are given a full width of 0.12°, and some strong peaks are labelled, in the conventional cell of F3, by the reflection that adds the most at their top.

## Polymorph F3

DFT's static cell, in P2_1, has a = 8.781, b = 4.786 and c = 15.228 Å, with α = 90.0°, β = 92.2° and γ = 90.0°. The thermal strain comes from the learned potential's phonons in twelve strained cells. To first order it is the elastic compliance times Σ E·γ/V, where E is a mode's energy with its zero-point part, γ its Grüneisen tensor and V the volume. At 300 K that gives 0.30%, 1.13% and 0.69% along a, b and c. The cell then has a = 8.808, b = 4.841 and c = 15.334 Å, with α = 90.0°, β = 91.9° and γ = 90.0°, which is 2.2% larger in volume. The fractional coordinates are left as DFT's.

### Thermal motion

An atom of mass m has U = Σ E·e·e*/(m·ω²), averaged over the mesh's wave vectors and summed over the branches, where E is a mode's energy with its zero-point part and e the atom's part of its eigenvector. These come from the learned potential's harmonic phonons, on a mesh of 14×8×4. A finite mesh misses a little of the longest waves' motion. At 300 K the distinct sites have the following, in Å², with B = 8π²U for the mean.

| Element and Wyckoff letter | x | y | z | Least U | Middle | Greatest | Mean U | B |
| --- | --- | --- | --- | --- | --- | --- | --- | --- |
| H a | 0.8131 | 0.1679 | 0.7654 | 0.0282 | 0.0322 | 0.0503 | 0.0369 | 2.91 |
| H a | 0.5053 | 0.1474 | 0.4814 | 0.0288 | 0.0343 | 0.0438 | 0.0356 | 2.81 |
| H a | 0.2309 | 0.1583 | 0.2486 | 0.0282 | 0.0352 | 0.0457 | 0.0364 | 2.87 |
| H a | 0.9895 | 0.0309 | 0.8650 | 0.0255 | 0.0360 | 0.0380 | 0.0332 | 2.62 |
| O a | 0.1101 | 0.5135 | 0.5085 | 0.0125 | 0.0162 | 0.0273 | 0.0187 | 1.47 |
| O a | 0.2165 | 0.0150 | 0.6037 | 0.0152 | 0.0157 | 0.0230 | 0.0180 | 1.42 |
| O a | 0.5321 | 0.9646 | 0.4571 | 0.0203 | 0.0247 | 0.0407 | 0.0286 | 2.25 |
| O a | 0.7174 | 0.4762 | 0.7506 | 0.0198 | 0.0317 | 0.0515 | 0.0343 | 2.71 |
| O a | 0.6055 | 0.5524 | 0.0186 | 0.0120 | 0.0143 | 0.0245 | 0.0169 | 1.34 |
| O a | 0.6772 | 0.0528 | 0.1231 | 0.0143 | 0.0165 | 0.0234 | 0.0180 | 1.42 |
| O a | 0.0621 | 0.0441 | 0.9153 | 0.0202 | 0.0226 | 0.0302 | 0.0244 | 1.92 |
| O a | 0.1381 | 0.4815 | 0.2327 | 0.0190 | 0.0287 | 0.0366 | 0.0281 | 2.22 |
| K a | 0.6053 | 0.0445 | 0.6403 | 0.0216 | 0.0328 | 0.0664 | 0.0403 | 3.18 |
| K a | 0.0800 | 0.0424 | 0.0905 | 0.0211 | 0.0232 | 0.0571 | 0.0338 | 2.67 |
| Au a | 0.0349 | 0.0037 | 0.6831 | 0.0142 | 0.0188 | 0.0191 | 0.0174 | 1.37 |
| Au a | 0.4768 | 0.0256 | 0.1852 | 0.0157 | 0.0173 | 0.0221 | 0.0184 | 1.45 |
| Pb a | 0.7344 | 0.0100 | 0.3699 | 0.0124 | 0.0145 | 0.0182 | 0.0150 | 1.19 |
| Pb a | 0.1363 | 0.0271 | 0.4605 | 0.0132 | 0.0193 | 0.0272 | 0.0199 | 1.57 |
| Pb a | 0.2819 | 0.0381 | 0.8440 | 0.0122 | 0.0146 | 0.0176 | 0.0148 | 1.17 |
| Pb a | 0.6450 | 0.0361 | 0.9765 | 0.0139 | 0.0177 | 0.0233 | 0.0183 | 1.45 |

| T (K) | Mean U of H | Mean U of O | Mean U of K | Mean U of Au | Mean U of Pb |
| --- | --- | --- | --- | --- | --- |
| 0 | 0.0167 | 0.0047 | 0.0051 | 0.0016 | 0.0014 |
| 100 | 0.0214 | 0.0094 | 0.0132 | 0.0061 | 0.0058 |
| 200 | 0.0282 | 0.0162 | 0.0250 | 0.0120 | 0.0114 |
| 300 | 0.0355 | 0.0234 | 0.0370 | 0.0179 | 0.0170 |
| 400 | 0.0433 | 0.0307 | 0.0492 | 0.0238 | 0.0226 |
| 600 | 0.0596 | 0.0456 | 0.0736 | 0.0357 | 0.0339 |
| 900 | 0.0852 | 0.0680 | 0.1102 | 0.0535 | 0.0508 |

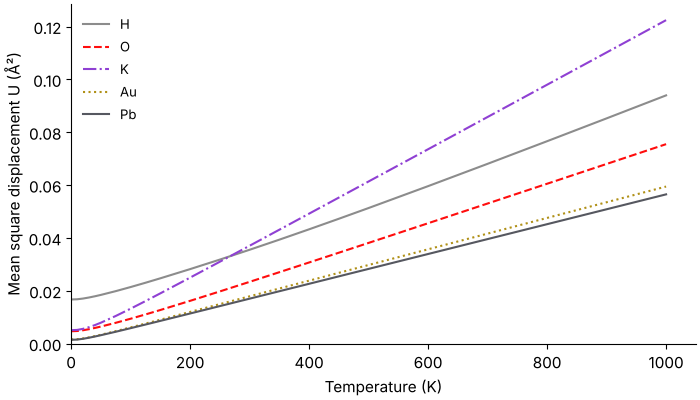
The harmonic mean square displacement along one direction in F3, averaged over directions and over each element's atoms. What remains at 0 K is zero-point motion.

### The strongest X-ray line, worked through

For 1 0 −1, d = 7.7425 Å, so 2θ = 11.42° and sin θ/λ = 0.0646 per Å. Each element's sum is over its atoms in the calculated cell of 40, and holds their phases and thermal factors.

| Element | f (electrons) | Sum, real part | Imaginary part |
| --- | --- | --- | --- |
| H | 0.93 | 7.219 | 0.000 |
| O | 7.67 | −0.108 | 0.000 |
| K | 17.79 | 3.868 | 0.000 |
| Au | 77.29 | −1.701 | 0.000 |
| Pb | 80.01 | −5.019 | 0.000 |

Adding f times each sum gives |F| = 458.3 electrons. The line's strength is |F|² times the number of equivalent reflections, 2, times the Lorentz and polarisation factor (1 + cos²2θ)/(sin²θ·cos θ) = 199.1. Neutrons have the same form without the factor 1 + cos²2θ.

### Lines

From 2θ = 3.1° to 70°, 180 distinct reflections reach 1% of the strongest for X-rays or for neutrons. These are the 150 strongest. Reflections that overlap are listed apart.

| h k l | d (Å) | 2θ (°) | Equivalents | X-ray F (electrons) | X-ray strength (strongest = 100) | Neutron F (fm) | Neutron strength (strongest = 100) |
| --- | --- | --- | --- | --- | --- | --- | --- |
| 1 0 −1 | 7.7425 | 11.42 | 2 | 458.3 | 100.0 | 73.6 | 100.0 |
| 0 0 2 | 7.6630 | 11.54 | 2 | 44.5 | 0.9 | 34.3 | 21.3 |
| 1 0 1 | 7.5287 | 11.74 | 2 | 107.0 | 5.2 | 10.7 | 2.0 |
| 1 0 −3 | 4.4820 | 19.79 | 2 | 69.1 | 0.7 | 29.5 | 5.4 |
| 2 0 0 | 4.4015 | 20.16 | 2 | 57.0 | 0.5 | 17.5 | 1.8 |
| 1 0 3 | 4.3576 | 20.36 | 2 | 126.9 | 2.4 | 24.2 | 3.5 |
| 1 1 −1 | 4.1046 | 21.63 | 4 | 185.3 | 8.8 | 31.0 | 10.1 |
| 0 1 2 | 4.0926 | 21.70 | 4 | 130.5 | 4.4 | 6.2 | 0.4 |
| 1 1 1 | 4.0717 | 21.81 | 4 | 217.6 | 12.0 | 23.8 | 5.9 |
| 2 0 −2 | 3.8713 | 22.95 | 2 | 140.1 | 2.2 | 3.1 | 0.0 |
| 2 0 2 | 3.7644 | 23.62 | 2 | 125.2 | 1.7 | 19.4 | 1.7 |
| 1 1 −2 | 3.7359 | 23.80 | 4 | 98.2 | 2.0 | 13.0 | 1.5 |
| 0 1 3 | 3.5138 | 25.33 | 4 | 100.8 | 1.9 | 11.7 | 1.1 |
| 1 1 −3 | 3.2888 | 27.09 | 4 | 608.7 | 59.6 | 55.8 | 21.3 |
| 2 1 0 | 3.2566 | 27.36 | 4 | 303.7 | 14.5 | 37.9 | 9.6 |
| 1 1 3 | 3.2387 | 27.52 | 4 | 194.6 | 5.9 | 6.8 | 0.3 |
| 0 0 5 | 3.0652 | 29.11 | 2 | 146.5 | 1.5 | 18.0 | 1.0 |
| 2 1 −2 | 3.0234 | 29.52 | 4 | 183.4 | 4.5 | 8.6 | 0.4 |
| 0 1 4 | 3.0043 | 29.71 | 4 | 350.9 | 16.3 | 52.7 | 15.9 |
| 2 1 2 | 2.9716 | 30.05 | 4 | 706.8 | 64.4 | 73.5 | 30.3 |
| 3 0 −1 | 2.8994 | 30.81 | 2 | 414.4 | 10.5 | 82.5 | 18.2 |
| 1 0 5 | 2.8660 | 31.18 | 2 | 807.5 | 38.8 | 119.3 | 37.2 |
| 2 0 4 | 2.8446 | 31.42 | 2 | 396.9 | 9.2 | 71.1 | 13.0 |
| 2 1 −3 | 2.7764 | 32.22 | 4 | 240.0 | 6.4 | 17.8 | 1.6 |
| 2 1 3 | 2.7167 | 32.94 | 4 | 152.2 | 2.4 | 30.3 | 4.3 |
| 3 0 −3 | 2.5808 | 34.73 | 2 | 579.4 | 15.8 | 68.5 | 10.0 |
| 0 0 6 | 2.5543 | 35.10 | 2 | 417.1 | 8.0 | 37.6 | 3.0 |
| 2 1 −4 | 2.5113 | 35.73 | 4 | 422.1 | 15.8 | 23.9 | 2.3 |
| 3 0 3 | 2.5096 | 35.75 | 2 | 157.1 | 1.1 | 33.3 | 2.3 |
| 3 1 0 | 2.5093 | 35.75 | 4 | 155.0 | 2.1 | 13.5 | 0.7 |
| 1 1 −5 | 2.5030 | 35.85 | 4 | 379.7 | 12.7 | 16.3 | 1.1 |
| 3 1 −1 | 2.4873 | 36.08 | 4 | 58.0 | 0.3 | 24.2 | 2.3 |
| 2 0 5 | 2.4780 | 36.22 | 2 | 179.9 | 1.4 | 28.0 | 1.5 |
| 1 0 −6 | 2.4747 | 36.27 | 2 | 161.6 | 1.1 | 27.9 | 1.5 |
| 3 1 1 | 2.4655 | 36.41 | 4 | 462.7 | 18.2 | 5.5 | 0.1 |
| 2 1 4 | 2.4525 | 36.61 | 4 | 215.8 | 3.9 | 86.6 | 29.1 |
| 0 2 0 | 2.4204 | 37.12 | 2 | 880.1 | 31.6 | 186.3 | 65.7 |
| 0 2 1 | 2.3907 | 37.59 | 4 | 73.5 | 0.4 | 30.9 | 3.5 |
| 3 0 −4 | 2.3669 | 37.98 | 2 | 283.1 | 3.1 | 37.7 | 2.6 |
| 1 2 −1 | 2.3101 | 38.96 | 4 | 381.2 | 10.6 | 63.7 | 14.1 |
| 0 2 2 | 2.3080 | 38.99 | 4 | 51.4 | 0.2 | 29.7 | 3.0 |
| 3 1 −3 | 2.2774 | 39.54 | 4 | 181.2 | 2.3 | 45.2 | 6.9 |
| 0 1 6 | 2.2591 | 39.87 | 4 | 43.6 | 0.1 | 41.2 | 5.7 |
| 2 0 −6 | 2.2410 | 40.21 | 2 | 196.1 | 1.3 | 42.1 | 2.9 |
| 1 2 2 | 2.2272 | 40.47 | 4 | 74.8 | 0.4 | 32.7 | 3.5 |
| 2 1 5 | 2.2058 | 40.88 | 4 | 44.3 | 0.1 | 21.6 | 1.5 |
| 4 0 −1 | 2.1884 | 41.22 | 2 | 279.1 | 2.5 | 38.7 | 2.3 |
| 2 0 6 | 2.1788 | 41.41 | 2 | 259.5 | 2.2 | 29.7 | 1.4 |
| 4 0 1 | 2.1685 | 41.61 | 2 | 227.8 | 1.6 | 10.8 | 0.2 |
| 3 0 −5 | 2.1548 | 41.89 | 2 | 153.4 | 0.7 | 41.0 | 2.6 |
| 4 0 −2 | 2.1337 | 42.33 | 2 | 354.8 | 3.8 | 77.4 | 9.0 |
| 1 2 −3 | 2.1297 | 42.41 | 4 | 70.1 | 0.3 | 35.3 | 3.7 |
| 3 1 −4 | 2.1264 | 42.48 | 4 | 157.5 | 1.5 | 30.0 | 2.7 |
| 2 2 0 | 2.1209 | 42.59 | 4 | 55.9 | 0.2 | 23.6 | 1.6 |
| 1 2 3 | 2.1159 | 42.70 | 4 | 117.0 | 0.8 | 52.3 | 8.1 |
| 1 0 7 | 2.1088 | 42.85 | 2 | 154.0 | 0.7 | 65.9 | 6.4 |
| 4 0 2 | 2.0973 | 43.10 | 2 | 392.0 | 4.5 | 37.4 | 2.0 |
| 2 2 −2 | 2.0523 | 44.09 | 4 | 133.1 | 1.0 | 27.1 | 2.0 |
| 0 2 4 | 2.0463 | 44.23 | 4 | 85.9 | 0.4 | 31.4 | 2.7 |
| 2 2 2 | 2.0359 | 44.46 | 4 | 104.8 | 0.6 | 27.0 | 2.0 |
| 4 1 1 | 1.9790 | 45.81 | 4 | 42.3 | 0.1 | 24.1 | 1.5 |
| 3 0 −6 | 1.9583 | 46.33 | 2 | 261.9 | 1.7 | 44.5 | 2.5 |
| 1 1 −7 | 1.9581 | 46.33 | 4 | 238.6 | 2.8 | 24.4 | 1.5 |
| 4 1 −2 | 1.9524 | 46.47 | 4 | 132.8 | 0.9 | 31.7 | 2.6 |
| 4 0 −4 | 1.9356 | 46.90 | 2 | 239.3 | 1.4 | 67.1 | 5.6 |
| 1 1 7 | 1.9333 | 46.96 | 4 | 120.2 | 0.7 | 41.6 | 4.3 |
| 3 1 5 | 1.9158 | 47.42 | 4 | 85.1 | 0.3 | 33.0 | 2.7 |
| 1 0 −8 | 1.8847 | 48.25 | 2 | 181.1 | 0.7 | 40.3 | 1.9 |
| 4 0 4 | 1.8822 | 48.32 | 2 | 408.2 | 3.8 | 66.5 | 5.3 |
| 3 2 0 | 1.8671 | 48.73 | 4 | 100.6 | 0.4 | 28.4 | 1.9 |
| 1 2 −5 | 1.8646 | 48.80 | 4 | 46.1 | 0.1 | 29.7 | 2.1 |
| 3 2 −1 | 1.8581 | 48.99 | 4 | 341.8 | 5.1 | 72.3 | 12.2 |
| 1 2 5 | 1.8492 | 49.24 | 4 | 658.5 | 18.8 | 115.6 | 30.8 |
| 2 2 4 | 1.8434 | 49.40 | 4 | 328.0 | 4.6 | 60.4 | 8.4 |
| 4 0 −5 | 1.8158 | 50.20 | 2 | 277.7 | 1.6 | 74.4 | 6.2 |
| 2 1 7 | 1.7971 | 50.76 | 4 | 146.7 | 0.9 | 30.0 | 2.0 |
| 0 1 8 | 1.7813 | 51.24 | 4 | 335.9 | 4.5 | 60.5 | 7.9 |
| 2 0 −8 | 1.7778 | 51.35 | 2 | 496.3 | 4.8 | 86.7 | 8.1 |
| 3 2 −3 | 1.7655 | 51.74 | 4 | 472.2 | 8.6 | 82.0 | 14.3 |
| 5 0 0 | 1.7606 | 51.89 | 2 | 218.8 | 0.9 | 58.1 | 3.6 |
| 0 2 6 | 1.7569 | 52.01 | 4 | 354.3 | 4.8 | 33.4 | 2.4 |
| 1 1 −8 | 1.7563 | 52.03 | 4 | 250.3 | 2.4 | 55.4 | 6.5 |
| 5 0 −1 | 1.7556 | 52.05 | 2 | 209.2 | 0.8 | 47.6 | 2.4 |
| 3 2 3 | 1.7421 | 52.48 | 4 | 127.9 | 0.6 | 26.7 | 1.5 |
| 2 0 8 | 1.7361 | 52.68 | 2 | 170.5 | 0.5 | 48.5 | 2.4 |
| 1 1 8 | 1.7358 | 52.69 | 4 | 205.9 | 1.6 | 25.2 | 1.3 |
| 2 2 5 | 1.7315 | 52.83 | 4 | 142.2 | 0.7 | 44.8 | 4.1 |
| 1 2 −6 | 1.7304 | 52.87 | 4 | 136.6 | 0.7 | 30.5 | 1.9 |
| 5 0 −2 | 1.7282 | 52.94 | 2 | 227.5 | 0.9 | 57.0 | 3.3 |
| 1 2 6 | 1.7156 | 53.36 | 4 | 83.2 | 0.2 | 28.6 | 1.7 |
| 4 1 −5 | 1.7001 | 53.88 | 4 | 136.7 | 0.7 | 40.5 | 3.3 |
| 3 2 −4 | 1.6923 | 54.15 | 4 | 233.2 | 1.9 | 47.8 | 4.5 |
| 3 1 −7 | 1.6729 | 54.83 | 4 | 257.9 | 2.3 | 73.7 | 10.5 |
| 2 1 −8 | 1.6688 | 54.98 | 4 | 198.8 | 1.3 | 54.1 | 5.6 |
| 4 1 5 | 1.6548 | 55.49 | 4 | 223.0 | 1.6 | 38.1 | 2.8 |
| 5 1 0 | 1.6546 | 55.49 | 4 | 162.4 | 0.9 | 45.8 | 4.0 |
| 5 1 −1 | 1.6504 | 55.65 | 4 | 417.5 | 5.7 | 85.3 | 13.7 |
| 5 0 3 | 1.6481 | 55.73 | 2 | 433.6 | 3.1 | 102.0 | 9.8 |
| 2 2 −6 | 1.6444 | 55.87 | 4 | 182.1 | 1.1 | 40.5 | 3.1 |
| 5 1 1 | 1.6397 | 56.04 | 4 | 185.7 | 1.1 | 32.3 | 2.0 |
| 2 1 8 | 1.6342 | 56.25 | 4 | 197.9 | 1.3 | 30.8 | 1.8 |
| 3 0 −8 | 1.6285 | 56.46 | 2 | 182.4 | 0.5 | 43.4 | 1.7 |
| 5 1 −2 | 1.6275 | 56.50 | 4 | 248.4 | 2.0 | 55.8 | 5.7 |
| 3 1 7 | 1.6275 | 56.50 | 4 | 585.8 | 10.9 | 102.8 | 19.5 |
| 4 2 −1 | 1.6233 | 56.66 | 4 | 232.6 | 1.7 | 51.4 | 4.8 |
| 2 2 6 | 1.6193 | 56.81 | 4 | 209.3 | 1.4 | 41.3 | 3.1 |
| 3 2 −5 | 1.6094 | 57.19 | 4 | 127.7 | 0.5 | 44.1 | 3.5 |
| 2 0 −9 | 1.6058 | 57.33 | 2 | 206.9 | 0.7 | 53.5 | 2.6 |
| 4 2 −2 | 1.6005 | 57.54 | 4 | 301.2 | 2.8 | 74.6 | 10.0 |
| 4 1 −6 | 1.5995 | 57.58 | 4 | 380.7 | 4.4 | 79.8 | 11.4 |
| 1 2 7 | 1.5900 | 57.96 | 4 | 131.2 | 0.5 | 52.7 | 4.9 |
| 1 1 −9 | 1.5889 | 58.00 | 4 | 302.2 | 2.7 | 68.6 | 8.3 |
| 4 2 2 | 1.5850 | 58.15 | 4 | 329.0 | 3.2 | 36.1 | 2.3 |
| 3 2 5 | 1.5802 | 58.35 | 4 | 79.1 | 0.2 | 28.6 | 1.4 |
| 1 3 −1 | 1.5796 | 58.37 | 4 | 139.9 | 0.6 | 29.2 | 1.5 |
| 1 1 9 | 1.5718 | 58.69 | 4 | 284.6 | 2.3 | 47.8 | 4.0 |
| 4 1 6 | 1.5543 | 59.42 | 4 | 434.2 | 5.3 | 53.1 | 4.8 |
| 2 1 −9 | 1.5241 | 60.72 | 4 | 203.8 | 1.1 | 37.3 | 2.3 |
| 3 2 −6 | 1.5224 | 60.79 | 4 | 219.4 | 1.3 | 43.4 | 3.1 |
| 1 3 −3 | 1.5182 | 60.98 | 4 | 428.1 | 4.9 | 47.6 | 3.7 |
| 2 3 0 | 1.5150 | 61.12 | 4 | 198.9 | 1.0 | 30.4 | 1.5 |
| 4 2 −4 | 1.5117 | 61.27 | 4 | 203.8 | 1.1 | 48.4 | 3.8 |
| 0 3 4 | 1.4871 | 62.40 | 4 | 236.2 | 1.4 | 40.8 | 2.6 |
| 1 2 −8 | 1.4870 | 62.40 | 4 | 146.4 | 0.5 | 41.7 | 2.8 |
| 4 2 4 | 1.4858 | 62.46 | 4 | 355.3 | 3.2 | 59.1 | 5.5 |
| 2 3 2 | 1.4831 | 62.58 | 4 | 498.0 | 6.2 | 63.4 | 6.3 |
| 0 1 10 | 1.4611 | 63.63 | 4 | 389.8 | 3.7 | 53.7 | 4.4 |
| 4 2 −5 | 1.4525 | 64.06 | 4 | 239.3 | 1.4 | 55.4 | 4.7 |
| 2 3 3 | 1.4481 | 64.27 | 4 | 96.9 | 0.2 | 34.7 | 1.8 |
| 2 0 10 | 1.4330 | 65.03 | 2 | 413.0 | 2.0 | 28.5 | 0.6 |
| 2 2 −8 | 1.4328 | 65.04 | 4 | 418.3 | 4.0 | 89.0 | 11.8 |
| 5 2 0 | 1.4238 | 65.51 | 4 | 188.3 | 0.8 | 46.5 | 3.2 |
| 4 0 8 | 1.4223 | 65.58 | 2 | 74.0 | 0.1 | 48.6 | 1.7 |
| 5 2 −1 | 1.4211 | 65.65 | 4 | 177.6 | 0.7 | 35.8 | 1.9 |
| 2 3 −4 | 1.4143 | 66.00 | 4 | 310.3 | 2.2 | 24.5 | 0.9 |
| 5 2 1 | 1.4143 | 66.00 | 4 | 147.1 | 0.5 | 34.8 | 1.8 |
| 1 3 −5 | 1.4128 | 66.08 | 4 | 276.0 | 1.7 | 17.7 | 0.5 |
| 2 2 8 | 1.4107 | 66.19 | 4 | 152.1 | 0.5 | 46.3 | 3.1 |
| 5 2 −2 | 1.4064 | 66.42 | 4 | 197.0 | 0.9 | 36.8 | 2.0 |
| 3 3 1 | 1.4059 | 66.45 | 4 | 347.9 | 2.7 | 2.0 | 0.0 |
| 4 1 −8 | 1.4055 | 66.47 | 4 | 160.1 | 0.6 | 40.6 | 2.4 |
| 2 3 4 | 1.4035 | 66.57 | 4 | 143.6 | 0.5 | 74.8 | 8.1 |
| 6 1 −1 | 1.4022 | 66.65 | 4 | 138.3 | 0.4 | 35.6 | 1.8 |
| 6 1 2 | 1.3736 | 68.22 | 4 | 17.9 | 0.0 | 38.2 | 2.0 |
| 3 3 −3 | 1.3682 | 68.53 | 4 | 121.5 | 0.3 | 40.0 | 2.2 |
| 6 1 −3 | 1.3647 | 68.73 | 4 | 312.0 | 2.0 | 20.7 | 0.6 |
| 0 3 6 | 1.3642 | 68.76 | 4 | 73.9 | 0.1 | 34.8 | 1.7 |
| 5 2 3 | 1.3623 | 68.87 | 4 | 367.7 | 2.8 | 97.1 | 13.0 |
| 3 2 −8 | 1.3511 | 69.52 | 4 | 162.6 | 0.5 | 32.7 | 1.5 |
| 6 1 3 | 1.3433 | 69.98 | 4 | 209.0 | 0.9 | 38.1 | 2.0 |

## Limits

As a test, six supercells were drawn from the harmonic phonons' own distribution of displacements, with zero-point motion. This is the rms force that the harmonic constants miss in them, as a share of the whole, at the first of 100, 300 and 600 K where it passes 40%. The test's supercell is smaller than the phonons', and has harmonic constants of its own. A large share need not shift an element's mean frequency much.

| T (K) | All atoms of F3 | H | O | K | Au | Pb |
| --- | --- | --- | --- | --- | --- | --- |
| 100 | 45% | 47% | 45% | 30% | 16% | 24% |

Texture, absorption, anomalous scattering and diffuse scattering are left out. Each ordering is periodic, so lines that come only from its order would be weaker, broader or absent in a disordered sample. In F3 45% of the rms force at 100 K isn't harmonic, so its values at that temperature and above are rough. No separate long-range electric term is added to the phonons, so the splitting of longitudinal from transverse optical modes is missing at Γ and rough near it. Ordinary hydrogen gives neutrons a large incoherent background, and the deuteride's strengths would differ.
